# The statistical mechanics of Ba2AuF7

The nominal charges in Ba2AuF7 are Ba +2, Au +3 and F -1. This works out the orderings within each of its polymorphs, which polymorph is lowest at each temperature, and whether it would split into other compounds. These energies come from a learned interatomic potential, not from DFT, and are for static structures at zero pressure. Heights are in meV per atom above the lowest state that the search found. A structure is given by its space group, its conventional cell in Å and degrees, and one atom of each site, with its Wyckoff position and fractional coordinates. Wave vectors and meshes refer to the primitive cell that was calculated, which isn't always the one printed. An atom's neighbours are those within 1.2 times the distance of its nearest, with each distance scaled by the two atoms' covalent radii, and any within the sum of those radii.

## Exchanges

The energy in eV to exchange two atoms and relax, from the cheapest to the dearest exchange tried:
In S1, in a cell of 40 atoms: Ba with Au, 1.60 to 2.43.
In S2, in a cell of 40 atoms: Ba with Au, 1.39 to 2.74.
In S3, in a cell of 60 atoms: Ba with Au, 1.69 to 4.86.
In S4, in a cell of 60 atoms: Ba with Au, 2.01 to 5.37.
In S5, in a cell of 40 atoms: Ba with Au, 2.17 to 3.37.
In S6, in a cell of 40 atoms: Ba with Au, 2.08 to 2.41.
In S7, in a cell of 40 atoms: Ba with Au, 1.27 to 3.12.
In S8, in a cell of 60 atoms: Ba with Au, 1.52 to 2.63.
In S9, in a cell of 60 atoms: Ba with Au, 1.73 to 4.05.
In S10, in a cell of 40 atoms: Ba with Au, 1.68 to 3.49.
In S11, in a cell of 60 atoms: Ba with Au, 1.79 to 4.51.
In S12, in a cell of 60 atoms: Ba with Au, 2.33 to 4.96.

## Competing phases

71 phases of these elements were relaxed in the same potential. They are known or predicted structures, some with an element swapped. The lowest mixture of them with the composition Ba2AuF7, by shares of the atoms, with formation energies in eV per atom:
0.4500 of BaF2 (Fm-3m), -4.1742
0.5500 of BaAu2F8 (I-4), -1.9502
The mixture's formation energy is -2.9510 and that of the lowest state of Ba2AuF7 is -2.9495 eV per atom, so the crystal lies 1.5 meV/atom above the mixture at 0 K, without zero-point energy. At 0 K in this potential, Ba2AuF7 is unstable against decomposition into BaF2 and BaAu2F8. A competing phase that the list lacks would raise that height.

Other phases, with the space group that each started in, its formation energy in eV per atom and its height in meV per atom above that mixture's plane, which isn't unique, as the mixture has fewer phases than elements:
Au (Immm) 0.000, 0
Au (P63/mmc) 0.009, +8
Au (Cmcm) 0.009, +8
BaF2 (Pnma) -4.150, +24
BaAu2F8 (P21/c) -1.913, +37
BaF2 (P63/mmc) -4.071, +103
Ba2AuF6 (Cmce) -3.003, +111
Au3F8 (P21/c) -0.905, +177
BaAuF6 (P-1) -2.128, +181
AuF3 (P6122) -0.931, +185
Au2F (P1) -0.283, +213
Au2F5 (P-1) -0.847, +216
AuF (Pnma) -0.467, +278
AuF2 (Cmce) -0.698, +294
AuF2 (P21/c) -0.698, +294
BaAu2F12 (P1) -1.507, +320
BaAu2F12 (P-4m2) -1.494, +333
BaAu2F12 (P-43m) -1.465, +362
Ba2F5 (Ibam) -3.426, +365
BaAu2F12 (Pm-3m) -1.435, +392
AuF4 (Fdd2) -0.693, +498
BaF3 (P21/m) -2.970, +532
BaAu13 (Fm-3c) -0.140, +542
AuF5 (P21/c) -0.682, +558
AuF5 (Pnma) -0.672, +568
BaAu12 (I4/mmm) -0.153, +581
BaAu11 (I41/amd) -0.163, +632
BaF4 (P-1) -2.382, +718
Ba2Au17 (R-3m) -0.240, +765
AuF6 (R-3) -0.479, +797
Au2F13 (P-1) -0.470, +820
BaAu5 (P6/mmm) -0.399, +1192
BaAu5 (F-43m) -0.326, +1265
F2 (C2/c) 0.000, +1488
F2 (Cmce) 0.001, +1489
F2 (C2/m) 0.002, +1490
BaAu4 (I4/mmm) -0.361, +1548
BaAu3 (Pnma) -0.493, +1893
Ba3Au8 (Immm) -0.513, +2091
BaAu2 (P6/mmm) -0.657, +2525
Ba3Au5 (Cmcm) -0.655, +2924
Ba2Au3 (Cmcm) -0.650, +3168
Ba3Au4 (Immm) -0.653, +3438
Ba3Au4 (R-3) -0.623, +3468
Ba4Au5 (Amm2) -0.652, +3591
Ba5Au6 (Cmmm) -0.652, +3687
BaAu (Cmcm) -0.658, +4115
BaAu (Pnma) -0.658, +4115
BaAu (P21/m) -0.658, +4116
BaAu (Pm-3m) -0.639, +4134
Ba6Au5 (Immm) -0.582, +4625
Ba5Au4 (P21/c) -0.595, +4709
Ba6Au3F (Cmc21) -0.983, +4893
Ba4Au3 (C2/m) -0.526, +4929
Ba7Au5 (C2/m) -0.533, +5036
Ba3Au2 (R-3) -0.551, +5177
Ba8Au5 (C2/m) -0.488, +5386
Ba5Au3 (I4/mcm) -0.500, +5466
Ba2Au (Pbca) -0.457, +5907
Ba2Au (Fd-3m) -0.438, +5926
Ba4Au (Pm-3m) -0.266, +7371
Ba6Au (Pnma) -0.190, +7993
Ba13Au2 (P-1) -0.176, +8097
Ba (Im-3m) 0.000, +9546
Ba (Cmcm) 0.000, +9546
Ba (Fm-3m) 0.014, +9561

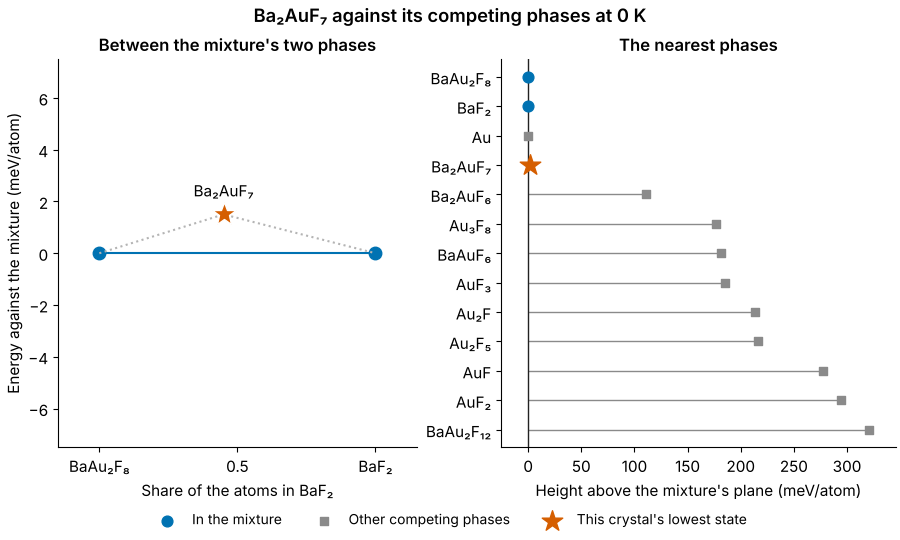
At 0 K the lowest state of Ba2AuF7 lies 1.5 meV/atom above the lowest mixture of the competing phases that were tried, which by shares of the atoms is 55% BaAu2F8 and 45% BaF2. On the right, the lowest form of each nearby phase is set against a plane through the mixture's energies. With fewer phases than elements that plane isn't unique, so the other phases' heights depend on its choice.

## The polymorphs against temperature

A polymorph is one ordered structure, or one framework with all its orderings, and states of nearly the same structure count as one. Its free energy is its static energy, with the free energy of its own orderings if it has any, plus harmonic vibrations, which for a framework are interpolated between those of up to three orderings. The symmetry copies of a framework's lowest ordering don't count as entropy in it. Polymorphs don't mix: at each temperature the crystal takes the one of lowest free energy. The harmonic estimate flatters floppy frameworks, above all when hot, and knows nothing of melting. Orderings are worked out for only a few frameworks at most, so any other polymorph has no entropy of mixing, and its free energy is an upper bound.

The polymorphs in order of free energy at 300 K, with the space group (at a tolerance of its own, so it can differ from the other tables') and the volume in Å³/atom of the lowest state, and the energy in meV per atom above the products: static, and then the free energy at 100, 300, 600 and 900 K:
S1, C2/m, 16.23: +1.5; +2.4, +4.0, +6.5, +9.0
S5, C2/c, 16.77: +7.9; +6.9, +5.0, +2.3, -0.5 (soft modes, so its free energy is rough)
S2, P2/m, 16.18: +2.4; +3.6, +5.5, +8.5, +11.5
S6, P21/c, 16.41: +8.5; +7.7, +6.1, +3.8, +1.5
S7, P-1, 16.40: +9.5; +9.4, +9.3, +9.2, +9.0
S3, P1, 16.30: +7.4; +8.5, +10.2, +12.8, +15.5
S4, P1, 16.25: +7.5; +8.8, +10.7, +13.8, +16.9
S8, P-1, 16.37: +9.7; +10.1, +10.8, +11.9, +12.9
S19, P-1, 16.44: +12.8; +12.3, +11.2, +9.6, +8.0
S17, P-1, 16.54: +12.5; +12.1, +11.3, +10.2, +9.0
S11, C2, 16.40: +10.3; +11.0, +11.8, +13.2, +14.6
S10, P1, 16.44: +10.1; +10.7, +11.8, +13.6, +15.3
S18, P21/c, 16.68: +12.7; +12.5, +11.8, +11.0, +10.2
S9, C2, 16.54: +10.0; +10.8, +11.9, +13.8, +15.7
S12, P1, 16.56: +10.5; +11.1, +12.0, +13.5, +15.0
S16, P-1, 16.30: +12.1; +12.1, +12.2, +12.3, +12.5
S22, P-1, 16.43: +13.5; +13.3, +12.7, +11.8, +10.9
S26, P-1, 16.50: +13.9; +13.6, +12.9, +12.0, +11.0
S31, P-1, 16.55: +14.6; +14.6, +14.4, +14.2, +14.1
S33, P-1, 16.54: +14.9; +14.8, +14.5, +14.1, +13.8
S63, P-1, 16.77: +18.2; +17.6, +16.3, +14.4, +12.5
S90, P1, 16.66: +20.6; +20.1, +18.7, +16.7, +14.7
S96, C2, 17.20: +21.6; +21.8, +22.3, +23.1, +23.8
S205, P-1, 16.86: +29.6; +28.8, +27.3, +25.2, +23.1

Would Ba2AuF7 split into other compounds? At each temperature in K, its lowest polymorph, that polymorph's free energy in meV per atom above the products', so that it splits where this is positive, and the reaction:
0 (static): S1, +1.5; 2 Ba2AuF7 → 3 BaF2 + BaAu2F8
100: S1, +2.4; 2 Ba2AuF7 → 3 BaF2 + BaAu2F8
200: S1, +3.2; 2 Ba2AuF7 → 3 BaF2 + BaAu2F8
300: S1, +4.0; 2 Ba2AuF7 → 3 BaF2 + BaAu2F8
450: S5, +3.6; 2 Ba2AuF7 → 3 BaF2 + BaAu2F8
600: S5, +2.3; 2 Ba2AuF7 → 3 BaF2 + BaAu2F8
750: S5, +0.9; 2 Ba2AuF7 → 3 BaF2 + BaAu2F8
900: S5, -0.5; 2 Ba2AuF7 → 3 BaF2 + BaAu2F8

In this potential, at 100, 200, 300, 450, 600, 750 and 900 K Ba2AuF7 is within 5 meV/atom of BaAu2F8 and BaF2, which is taken as too close to call. The products are the lowest mixture of the competing phases at each temperature, as ordered harmonic solids or ideal gases at 1 bar. There are no liquids, so a temperature at which a gas appears is rough. They form no solid solutions, which flatters a hot crystal. Nothing here says how fast it would split. BaAu2F8 had over 1% of imaginary modes in a small supercell, which were counted as real, so the products' free energy is rough.

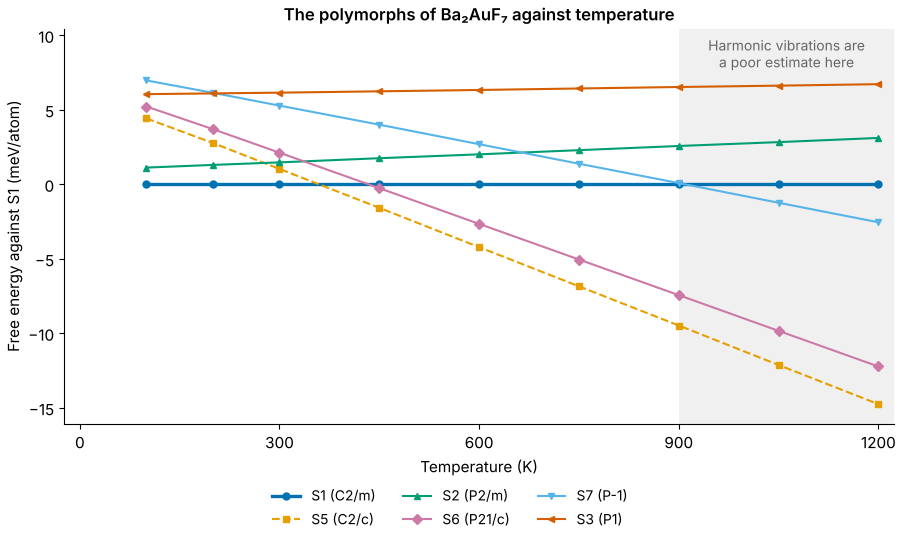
The free energies of the 6 polymorphs that come nearest to the lowest at some temperature up to 900 K, each with harmonic vibrations and any orderings of its own. The lowest is S1 from 100 to 300 K and S5 from 450 to 900 K. The next is S5 at 300 K, 1.0 meV/atom higher, and S6 at 900 K, 2.0 meV/atom higher. Dashed lines are rough: S5 owes much to soft modes, where the harmonic estimate is poor.

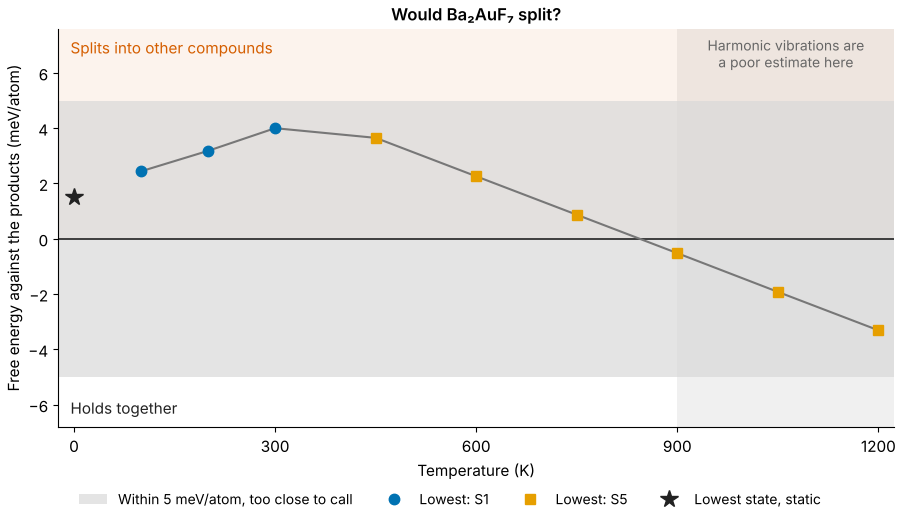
The free energy of the lowest polymorph against the lowest products at each temperature, in the learned potential with harmonic vibrations on both sides. It lies at +4.0 meV/atom at 300 K and -0.5 at 900 K. S5 owes much to soft modes, where the harmonic estimate is poor. The products are BaAu2F8 and BaF2 at 300 K, and the same at 900 K. They form no solid solutions, and nothing is allowed to melt.
